# Raman spectra of a single crystal: Ti2Sn3S7O28, polymorph F1

The nominal charges in Ti2Sn3S7O28 are Ti +4, Sn +2, S +6 and O -2.

## Ordering F1-1 (P1)

It stands for 59% of the polymorph at 300 K. Its modes are its own, so what follows isn't averaged with other orderings.

The modes are from r²SCAN+rVV10, and the response to a field from r²SCAN, in our DFT code.

A single crystal shows a mode's Raman tensor entry by entry. With the laser polarised along i and the analyser along j, a line's area goes as the square of the entry ij, summed over a degenerate mode's partners, times (ν₀ − ν)⁴ (n + 1)/ν, as in a powder. The tensors are those calculated for the Raman spectrum, in the Cartesian axes of the relaxed cell, and are printed in its log.

The largest area is that of the mode at 1337 cm⁻¹ (A) in the geometry yy, where the squared entry is 48.7608 Å⁴/amu. With that as 100, at 532 nm and 300 K, the areas are:

| cm⁻¹ | Symmetry | xx | yy | zz | yz | xz | xy |
| --- | --- | --- | --- | --- | --- | --- | --- |
| 39.4 | A | 17.1 | 8.5 | 2.5 | 1.3 | 0.2 | 1.2 |
| 45.6 | A | 18.9 | 3.1 | 5.7 | 2.2 | 0.1 | 0.3 |
| 48.1 | A | 0.1 | 4.3 | 1.6 | 6.8 | 4.1 | 3.8 |
| 50.2 | A | 35.2 | 5.5 | 33.8 | 0.9 | 0.1 | 5.4 |
| 53.0 | A | 2.7 | 1.2 | 3.0 | 0.0 | 8.2 | 0.2 |
| 57.8 | A | 1.4 | 3.9 | 0.0 | 11.2 | 0.8 | 0.6 |
| 64.2 | A | 2.9 | 13.6 | 0.9 | 1.9 | 6.7 | 0.7 |
| 69.0 | A | 0.6 | 2.0 | 0.6 | 0.1 | 1.1 | 0.0 |
| 74.2 | A | 0.8 | 4.2 | 0.5 | 0.0 | 1.2 | 4.0 |
| 77.4 | A | 0.1 | 21.6 | 3.3 | 0.1 | 0.0 | 0.0 |
| 82.6 | A | 1.9 | 0.8 | 15.0 | 0.7 | 0.8 | 3.0 |
| 85.0 | A | 0.3 | 0.0 | 2.1 | 0.2 | 0.6 | 0.2 |
| 95.4 | A | 0.0 | 0.0 | 17.1 | 9.1 | 0.1 | 1.1 |
| 102.9 | A | 0.1 | 0.6 | 3.2 | 5.0 | 2.4 | 16.3 |
| 107.0 | A | 0.0 | 22.7 | 5.1 | 6.1 | 0.2 | 0.9 |
| 111.6 | A | 3.7 | 1.4 | 2.4 | 3.7 | 0.0 | 0.2 |
| 113.9 | A | 17.1 | 2.3 | 0.0 | 1.1 | 1.7 | 0.0 |
| 117.0 | A | 0.2 | 5.1 | 2.3 | 7.6 | 3.0 | 1.3 |
| 130.7 | A | 0.2 | 0.0 | 2.3 | 2.5 | 0.5 | 0.9 |
| 137.3 | A | 0.0 | 3.5 | 3.5 | 2.1 | 0.3 | 0.3 |
| 140.9 | A | 1.6 | 11.2 | 0.1 | 0.0 | 0.9 | 1.3 |
| 143.0 | A | 3.1 | 8.3 | 5.5 | 2.7 | 3.0 | 0.1 |
| 147.4 | A | 0.2 | 7.0 | 7.4 | 1.9 | 0.2 | 0.0 |
| 149.8 | A | 1.9 | 0.4 | 0.0 | 0.2 | 1.1 | 0.4 |
| 154.0 | A | 0.4 | 0.0 | 14.3 | 1.2 | 1.5 | 0.1 |
| 158.5 | A | 0.0 | 0.3 | 0.1 | 0.0 | 0.0 | 0.9 |
| 160.2 | A | 0.0 | 57.2 | 5.4 | 0.1 | 0.1 | 1.5 |
| 166.0 | A | 0.9 | 0.8 | 11.3 | 9.2 | 0.2 | 0.5 |
| 170.8 | A | 0.9 | 0.1 | 7.1 | 0.0 | 1.1 | 0.3 |
| 175.6 | A | 0.4 | 0.0 | 1.4 | 0.0 | 0.1 | 1.7 |
| 177.5 | A | 0.0 | 7.6 | 21.2 | 2.4 | 0.2 | 0.0 |
| 183.4 | A | 0.9 | 0.2 | 4.7 | 1.4 | 0.0 | 0.9 |
| 185.5 | A | 0.1 | 0.3 | 9.2 | 0.1 | 0.6 | 1.2 |
| 199.8 | A | 0.1 | 0.4 | 4.6 | 1.3 | 1.3 | 1.1 |
| 202.1 | A | 0.9 | 0.3 | 0.0 | 0.0 | 0.0 | 0.2 |
| 208.4 | A | 2.0 | 0.1 | 3.1 | 0.1 | 0.0 | 0.0 |
| 211.1 | A | 0.0 | 7.5 | 7.1 | 0.1 | 0.1 | 0.0 |
| 217.6 | A | 6.9 | 2.1 | 7.1 | 0.2 | 1.8 | 1.7 |
| 228.0 | A | 0.4 | 0.9 | 0.4 | 2.6 | 0.2 | 0.3 |
| 233.7 | A | 2.9 | 6.8 | 27.6 | 0.8 | 1.8 | 0.6 |
| 241.1 | A | 0.4 | 1.5 | 3.6 | 2.9 | 0.6 | 0.5 |
| 243.8 | A | 1.0 | 1.0 | 4.9 | 3.2 | 0.6 | 0.0 |
| 250.1 | A | 4.3 | 6.8 | 6.8 | 1.8 | 0.6 | 4.3 |
| 253.1 | A | 0.5 | 0.4 | 2.0 | 0.1 | 0.0 | 5.5 |
| 269.2 | A | 0.4 | 0.5 | 2.1 | 1.2 | 0.1 | 0.6 |
| 274.4 | A | 9.5 | 0.9 | 1.4 | 2.0 | 0.6 | 4.2 |
| 275.5 | A | 0.9 | 7.8 | 43.5 | 1.5 | 4.7 | 8.2 |
| 288.5 | A | 0.9 | 3.3 | 0.0 | 3.7 | 0.0 | 7.4 |
| 289.0 | A | 0.9 | 0.0 | 5.1 | 0.1 | 1.5 | 0.0 |
| 295.6 | A | 18.6 | 25.8 | 1.8 | 0.7 | 0.2 | 0.1 |
| 303.0 | A | 19.7 | 8.4 | 32.0 | 1.1 | 0.5 | 0.1 |
| 316.0 | A | 9.1 | 30.8 | 13.8 | 0.2 | 0.8 | 0.7 |
| 319.4 | A | 0.0 | 2.7 | 2.7 | 0.3 | 1.0 | 0.0 |
| 337.2 | A | 2.2 | 0.4 | 4.6 | 0.9 | 0.4 | 0.2 |
| 343.3 | A | 16.5 | 7.7 | 35.2 | 0.0 | 2.2 | 0.4 |
| 383.5 | A | 0.4 | 6.3 | 30.3 | 0.1 | 2.0 | 0.0 |
| 406.8 | A | 0.6 | 2.1 | 0.1 | 0.4 | 0.1 | 0.0 |
| 416.8 | A | 0.0 | 0.0 | 1.2 | 0.4 | 1.1 | 0.0 |
| 419.1 | A | 0.4 | 0.6 | 1.0 | 0.0 | 0.9 | 0.1 |
| 422.5 | A | 0.1 | 0.0 | 0.3 | 0.1 | 0.5 | 0.0 |
| 431.7 | A | 1.7 | 1.1 | 0.5 | 0.5 | 0.0 | 2.5 |
| 439.7 | A | 0.8 | 5.6 | 12.7 | 1.6 | 1.3 | 0.1 |
| 451.1 | A | 0.7 | 2.8 | 2.6 | 0.2 | 0.1 | 0.0 |
| 461.6 | A | 1.3 | 0.1 | 3.5 | 0.5 | 0.2 | 0.1 |
| 477.4 | A | 12.5 | 7.2 | 12.0 | 0.0 | 0.0 | 4.7 |
| 477.8 | A | 0.9 | 0.1 | 12.6 | 0.3 | 0.7 | 1.0 |
| 483.6 | A | 1.0 | 0.3 | 1.1 | 0.0 | 0.2 | 2.0 |
| 485.2 | A | 2.5 | 1.7 | 2.8 | 0.0 | 0.4 | 0.8 |
| 490.2 | A | 2.1 | 0.0 | 0.0 | 0.0 | 1.5 | 0.3 |
| 512.2 | A | 4.0 | 1.8 | 24.5 | 0.3 | 0.1 | 0.9 |
| 524.9 | A | 0.6 | 0.2 | 8.8 | 1.2 | 1.8 | 0.0 |
| 566.6 | A | 1.2 | 1.0 | 1.8 | 0.1 | 0.1 | 0.1 |
| 571.1 | A | 0.4 | 0.0 | 0.3 | 0.6 | 0.0 | 2.6 |
| 580.6 | A | 1.9 | 3.0 | 6.7 | 0.5 | 0.3 | 0.7 |
| 584.2 | A | 0.7 | 1.3 | 0.2 | 0.3 | 0.0 | 0.5 |
| 588.3 | A | 0.0 | 0.0 | 1.6 | 0.0 | 0.0 | 0.0 |
| 590.0 | A | 3.6 | 0.9 | 0.7 | 0.3 | 0.1 | 0.2 |
| 602.4 | A | 1.6 | 0.2 | 3.8 | 0.1 | 0.4 | 0.1 |
| 604.6 | A | 0.7 | 0.0 | 3.1 | 0.4 | 1.0 | 0.0 |
| 607.7 | A | 0.9 | 3.4 | 0.9 | 0.2 | 0.2 | 0.1 |
| 614.5 | A | 0.5 | 0.4 | 0.0 | 0.0 | 0.1 | 0.3 |
| 626.0 | A | 1.2 | 0.0 | 0.0 | 0.1 | 0.0 | 4.5 |
| 633.5 | A | 0.5 | 1.3 | 3.0 | 0.0 | 0.7 | 1.4 |
| 637.2 | A | 0.3 | 0.4 | 1.2 | 0.2 | 0.0 | 0.2 |
| 644.7 | A | 0.1 | 0.0 | 2.1 | 0.3 | 0.3 | 2.6 |
| 653.8 | A | 0.0 | 0.2 | 0.0 | 0.2 | 0.1 | 0.1 |
| 660.2 | A | 0.7 | 0.4 | 0.4 | 0.3 | 0.0 | 0.0 |
| 665.1 | A | 1.5 | 1.4 | 0.8 | 0.5 | 0.1 | 0.1 |
| 670.7 | A | 0.1 | 0.8 | 0.1 | 1.4 | 0.0 | 0.0 |
| 779.4 | A | 42.4 | 7.7 | 58.0 | 3.5 | 10.5 | 0.1 |
| 856.1 | A | 47.3 | 62.3 | 61.2 | 3.0 | 5.6 | 1.4 |
| 945.3 | A | 1.1 | 0.3 | 0.5 | 3.2 | 0.8 | 0.2 |
| 956.8 | A | 0.2 | 0.0 | 0.6 | 0.4 | 1.9 | 48.5 |
| 967.0 | A | 0.5 | 0.1 | 2.7 | 4.8 | 0.8 | 0.0 |
| 973.8 | A | 3.9 | 1.1 | 4.1 | 0.1 | 0.0 | 3.3 |
| 980.5 | A | 9.4 | 1.6 | 9.8 | 0.1 | 0.2 | 15.4 |
| 995.3 | A | 6.1 | 0.5 | 7.4 | 0.0 | 0.0 | 0.8 |
| 1004.3 | A | 0.4 | 3.9 | 1.2 | 0.4 | 0.4 | 19.1 |
| 1012.9 | A | 2.7 | 0.5 | 0.3 | 0.3 | 0.1 | 0.0 |
| 1029.5 | A | 7.5 | 7.1 | 2.1 | 4.7 | 0.2 | 0.5 |
| 1031.6 | A | 0.9 | 0.1 | 14.5 | 0.7 | 1.0 | 4.2 |
| 1040.0 | A | 0.2 | 1.0 | 37.2 | 4.5 | 1.8 | 0.3 |
| 1050.5 | A | 6.2 | 6.1 | 9.6 | 1.5 | 0.7 | 5.1 |
| 1058.7 | A | 0.2 | 1.5 | 4.3 | 3.5 | 0.0 | 0.3 |
| 1078.9 | A | 4.5 | 0.1 | 71.6 | 0.0 | 0.1 | 0.0 |
| 1108.8 | A | 10.6 | 0.1 | 1.0 | 3.4 | 6.2 | 1.0 |
| 1120.6 | A | 4.1 | 0.1 | 0.1 | 0.2 | 2.3 | 0.4 |
| 1140.6 | A | 5.3 | 6.4 | 1.8 | 2.5 | 0.3 | 6.1 |
| 1152.5 | A | 3.3 | 4.2 | 7.1 | 0.9 | 0.4 | 3.4 |
| 1158.5 | A | 5.3 | 4.0 | 17.6 | 0.1 | 0.6 | 0.1 |
| 1163.2 | A | 13.1 | 2.3 | 9.0 | 1.0 | 0.6 | 0.2 |
| 1189.8 | A | 0.3 | 11.7 | 15.2 | 4.0 | 1.2 | 0.0 |
| 1230.2 | A | 5.8 | 11.9 | 7.8 | 7.1 | 1.8 | 8.0 |
| 1256.1 | A | 4.9 | 8.2 | 11.3 | 0.0 | 1.2 | 2.0 |
| 1290.2 | A | 4.1 | 38.2 | 2.7 | 0.7 | 0.2 | 0.7 |
| 1319.7 | A | 2.3 | 9.6 | 7.6 | 0.0 | 0.7 | 1.7 |
| 1337.5 | A | 20.5 | 100.0 | 14.0 | 2.9 | 1.8 | 7.9 |

The polar modes' values are for transverse waves, and a geometry that makes a longitudinal or an oblique wave would shift them.

The Raman tensors are static ones, which hold for a laser well below the crystal's electronic transitions. On its k-mesh, r²SCAN+rVV10 gives 2.25 eV for both the gap and the smallest direct gap. The r²SCAN run for the field gives a gap of 2.24 eV on its own mesh. The laser's 2.33 eV is above every gap calculated here, so the crystal is likely to absorb the light and scatter it resonantly.

These gaps are only a guide to where absorption starts, since semilocal functionals tend to make gaps too small, a k-mesh can miss the band edges, and excitons are left out. The modes' frequencies and symmetries don't depend on the laser, but the strengths are those of scattering far from resonance, and a spectrum measured with this laser may have different ones.

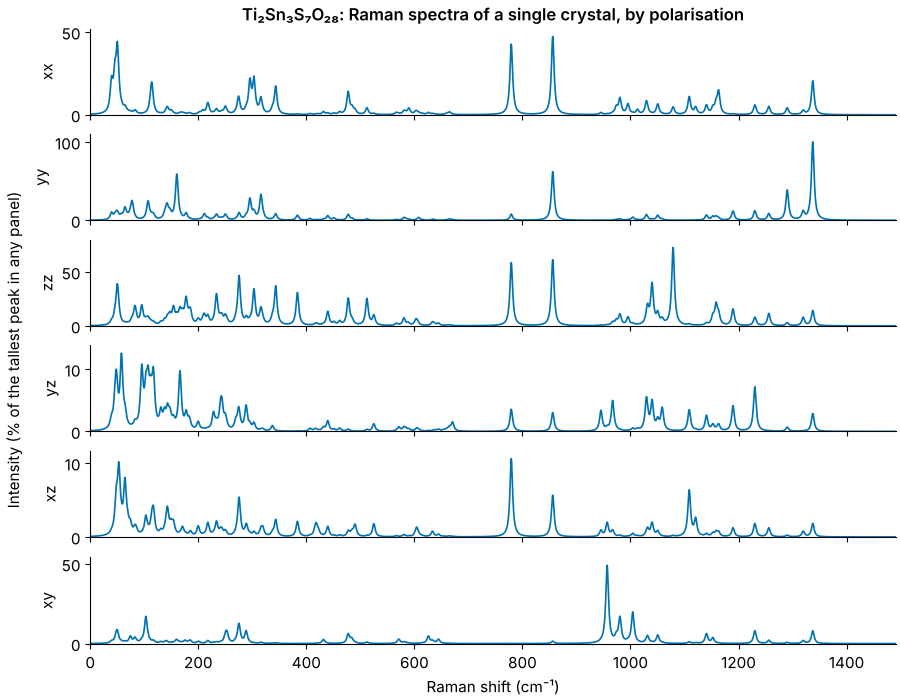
The Raman spectra of a single crystal of ordering F1-1 (P1) at 532 nm and 300 K, with resonance left out. Each panel's two letters are the Cartesian axes along which the incoming and the scattered light are polarised, and each has its own scale. Lines are drawn 6 cm⁻¹ wide.

## Ordering F1-2 (P1)

It stands for 41% of the polymorph at 300 K. Its modes are its own, so what follows isn't averaged with other orderings.

The modes are from r²SCAN+rVV10, and the response to a field from r²SCAN, in our DFT code.

A single crystal shows a mode's Raman tensor entry by entry. With the laser polarised along i and the analyser along j, a line's area goes as the square of the entry ij, summed over a degenerate mode's partners, times (ν₀ − ν)⁴ (n + 1)/ν, as in a powder. The tensors are those calculated for the Raman spectrum, in the Cartesian axes of the relaxed cell, and are printed in its log.

The largest area is that of the mode at 846 cm⁻¹ (A) in the geometry zz, where the squared entry is 41.4566 Å⁴/amu. With that as 100, at 532 nm and 300 K, the areas are:

| cm⁻¹ | Symmetry | xx | yy | zz | yz | xz | xy |
| --- | --- | --- | --- | --- | --- | --- | --- |
| 32.7 | A | 4.5 | 3.0 | 35.8 | 0.8 | 4.9 | 11.4 |
| 42.9 | A | 23.4 | 6.0 | 5.7 | 3.1 | 10.1 | 0.2 |
| 47.7 | A | 4.8 | 0.1 | 0.3 | 0.0 | 20.5 | 1.7 |
| 51.1 | A | 12.9 | 10.5 | 1.9 | 2.4 | 8.4 | 5.3 |
| 56.3 | A | 2.8 | 16.1 | 11.9 | 0.5 | 6.4 | 2.1 |
| 63.1 | A | 0.5 | 2.7 | 0.3 | 0.1 | 0.1 | 0.1 |
| 67.3 | A | 1.6 | 6.5 | 49.0 | 0.1 | 7.2 | 5.2 |
| 72.8 | A | 1.3 | 1.1 | 0.0 | 4.8 | 6.3 | 0.1 |
| 73.5 | A | 1.8 | 0.4 | 5.8 | 2.6 | 1.2 | 1.7 |
| 77.8 | A | 0.1 | 7.1 | 2.0 | 0.0 | 4.7 | 1.0 |
| 81.3 | A | 2.0 | 5.6 | 6.5 | 0.1 | 0.1 | 0.7 |
| 89.8 | A | 3.6 | 5.6 | 2.8 | 0.0 | 0.1 | 0.5 |
| 97.5 | A | 0.0 | 0.9 | 2.5 | 6.1 | 0.4 | 0.3 |
| 101.5 | A | 0.7 | 1.0 | 1.2 | 4.5 | 0.1 | 0.1 |
| 105.2 | A | 3.6 | 13.9 | 2.6 | 1.7 | 1.6 | 2.6 |
| 115.4 | A | 2.3 | 4.8 | 5.8 | 0.7 | 0.1 | 0.7 |
| 119.4 | A | 0.4 | 4.5 | 10.0 | 2.8 | 0.1 | 3.3 |
| 121.3 | A | 0.1 | 2.4 | 4.8 | 2.1 | 0.2 | 1.1 |
| 128.6 | A | 7.9 | 2.3 | 1.3 | 0.2 | 1.2 | 2.8 |
| 136.0 | A | 0.0 | 6.5 | 0.1 | 1.4 | 0.9 | 0.8 |
| 140.0 | A | 0.1 | 5.4 | 2.2 | 0.3 | 3.8 | 0.0 |
| 144.3 | A | 0.1 | 5.1 | 1.0 | 0.0 | 0.7 | 1.0 |
| 149.6 | A | 0.3 | 2.8 | 0.0 | 1.0 | 0.1 | 0.1 |
| 153.9 | A | 0.0 | 3.8 | 0.2 | 1.4 | 0.1 | 0.0 |
| 154.8 | A | 0.8 | 7.7 | 3.7 | 0.0 | 0.0 | 1.2 |
| 158.8 | A | 0.2 | 0.0 | 0.5 | 0.0 | 0.0 | 0.1 |
| 163.7 | A | 0.2 | 3.4 | 0.3 | 0.4 | 0.0 | 0.4 |
| 167.9 | A | 2.9 | 0.0 | 2.6 | 1.4 | 0.3 | 2.1 |
| 173.4 | A | 0.1 | 13.2 | 1.3 | 1.4 | 4.6 | 0.4 |
| 177.2 | A | 8.4 | 0.1 | 0.5 | 0.8 | 0.3 | 0.1 |
| 186.4 | A | 0.0 | 0.4 | 0.4 | 0.8 | 0.3 | 0.1 |
| 190.1 | A | 2.8 | 0.7 | 0.3 | 2.4 | 0.1 | 0.0 |
| 191.8 | A | 0.0 | 12.4 | 0.0 | 1.6 | 0.0 | 3.8 |
| 200.5 | A | 1.1 | 1.6 | 0.0 | 0.4 | 0.6 | 0.0 |
| 204.4 | A | 1.8 | 0.3 | 0.8 | 0.0 | 0.0 | 0.6 |
| 208.9 | A | 2.2 | 15.0 | 5.8 | 0.3 | 0.0 | 0.0 |
| 216.3 | A | 0.5 | 0.0 | 2.3 | 0.7 | 0.0 | 0.1 |
| 221.6 | A | 1.9 | 1.3 | 1.3 | 1.0 | 0.2 | 0.2 |
| 225.9 | A | 5.7 | 1.1 | 0.3 | 0.1 | 0.8 | 0.2 |
| 235.8 | A | 1.9 | 1.3 | 0.1 | 2.8 | 0.0 | 8.7 |
| 238.9 | A | 0.5 | 3.0 | 3.9 | 0.1 | 0.0 | 0.1 |
| 247.6 | A | 0.9 | 0.0 | 0.1 | 1.4 | 0.7 | 0.1 |
| 251.0 | A | 6.1 | 2.8 | 6.8 | 2.9 | 0.4 | 0.1 |
| 257.6 | A | 0.5 | 1.0 | 0.1 | 2.3 | 0.9 | 0.2 |
| 258.7 | A | 1.1 | 4.0 | 0.3 | 0.6 | 0.1 | 0.0 |
| 266.1 | A | 1.6 | 0.0 | 2.7 | 2.5 | 0.8 | 2.7 |
| 271.3 | A | 4.7 | 0.2 | 5.0 | 0.4 | 0.7 | 0.2 |
| 290.3 | A | 6.3 | 3.6 | 25.1 | 0.2 | 0.9 | 0.2 |
| 293.3 | A | 15.6 | 10.7 | 23.4 | 1.4 | 0.6 | 2.5 |
| 297.6 | A | 6.7 | 11.8 | 20.4 | 1.6 | 0.1 | 0.7 |
| 300.4 | A | 1.3 | 6.2 | 0.5 | 0.1 | 2.1 | 1.1 |
| 305.1 | A | 18.4 | 1.8 | 0.3 | 0.3 | 0.0 | 0.9 |
| 327.1 | A | 0.3 | 5.1 | 5.0 | 1.1 | 0.3 | 1.7 |
| 337.9 | A | 2.3 | 1.6 | 4.6 | 1.8 | 0.0 | 0.0 |
| 362.9 | A | 7.5 | 4.3 | 21.2 | 1.0 | 2.4 | 0.0 |
| 381.6 | A | 1.9 | 1.5 | 2.2 | 0.4 | 1.5 | 0.3 |
| 389.4 | A | 2.4 | 6.4 | 1.5 | 0.2 | 2.5 | 0.2 |
| 409.6 | A | 0.0 | 0.2 | 0.3 | 0.5 | 0.2 | 0.0 |
| 420.8 | A | 0.6 | 0.3 | 0.0 | 0.6 | 0.2 | 0.0 |
| 426.0 | A | 2.1 | 0.0 | 0.4 | 0.7 | 0.0 | 0.0 |
| 438.4 | A | 7.9 | 0.5 | 0.6 | 0.4 | 5.4 | 3.2 |
| 447.9 | A | 0.4 | 0.4 | 3.2 | 2.8 | 0.1 | 0.0 |
| 454.7 | A | 0.9 | 2.8 | 1.4 | 0.3 | 0.1 | 0.4 |
| 461.3 | A | 6.5 | 4.7 | 5.9 | 0.0 | 0.7 | 0.0 |
| 471.8 | A | 2.3 | 0.0 | 0.0 | 2.7 | 0.0 | 0.0 |
| 476.4 | A | 0.0 | 0.1 | 1.0 | 0.9 | 0.0 | 1.1 |
| 483.0 | A | 0.6 | 0.4 | 3.6 | 0.3 | 0.1 | 0.0 |
| 485.2 | A | 4.6 | 0.5 | 0.9 | 0.0 | 0.0 | 1.8 |
| 496.1 | A | 2.5 | 0.0 | 3.7 | 0.7 | 0.6 | 0.0 |
| 508.9 | A | 2.0 | 0.1 | 0.8 | 0.2 | 0.5 | 0.1 |
| 527.5 | A | 0.5 | 0.2 | 12.6 | 0.4 | 0.6 | 0.0 |
| 556.8 | A | 0.3 | 0.1 | 0.0 | 0.2 | 0.0 | 1.1 |
| 573.7 | A | 0.2 | 0.6 | 0.1 | 0.0 | 0.3 | 0.1 |
| 578.1 | A | 2.7 | 0.4 | 3.0 | 0.1 | 0.3 | 0.1 |
| 588.2 | A | 0.2 | 0.7 | 3.2 | 0.0 | 0.1 | 0.0 |
| 592.2 | A | 0.7 | 0.4 | 0.0 | 0.1 | 0.0 | 0.4 |
| 596.7 | A | 1.0 | 0.0 | 0.3 | 0.0 | 0.0 | 0.1 |
| 602.1 | A | 1.6 | 1.4 | 1.0 | 0.0 | 0.0 | 0.2 |
| 603.5 | A | 0.0 | 0.3 | 1.5 | 0.2 | 0.5 | 0.4 |
| 612.9 | A | 1.1 | 1.2 | 1.9 | 0.4 | 0.3 | 0.0 |
| 618.8 | A | 0.2 | 1.0 | 2.1 | 0.0 | 0.3 | 0.0 |
| 631.1 | A | 0.8 | 0.2 | 0.8 | 0.2 | 0.3 | 0.5 |
| 634.7 | A | 2.9 | 0.5 | 2.8 | 0.1 | 0.0 | 0.5 |
| 639.5 | A | 0.8 | 0.8 | 1.6 | 0.4 | 0.1 | 0.6 |
| 642.5 | A | 0.6 | 0.6 | 0.4 | 0.3 | 0.2 | 1.0 |
| 652.6 | A | 0.2 | 0.0 | 0.3 | 0.0 | 0.0 | 0.2 |
| 654.7 | A | 0.0 | 0.0 | 0.4 | 0.0 | 0.1 | 0.0 |
| 663.7 | A | 0.0 | 0.4 | 0.4 | 0.8 | 0.1 | 0.1 |
| 669.4 | A | 3.3 | 5.9 | 5.2 | 0.2 | 0.0 | 0.0 |
| 810.8 | A | 0.3 | 2.1 | 0.3 | 0.3 | 2.7 | 0.3 |
| 845.7 | A | 27.6 | 32.5 | 100.0 | 5.7 | 1.9 | 0.5 |
| 917.6 | A | 1.1 | 2.9 | 8.1 | 4.6 | 4.9 | 3.5 |
| 952.6 | A | 0.6 | 1.0 | 0.1 | 0.0 | 0.2 | 2.4 |
| 968.8 | A | 7.2 | 2.1 | 4.6 | 0.4 | 0.0 | 0.8 |
| 982.1 | A | 0.1 | 0.0 | 0.2 | 0.3 | 0.4 | 0.2 |
| 994.3 | A | 0.0 | 0.0 | 4.2 | 0.3 | 0.0 | 6.7 |
| 996.7 | A | 3.7 | 0.0 | 0.0 | 1.6 | 0.4 | 24.1 |
| 1009.7 | A | 4.0 | 0.2 | 0.3 | 2.3 | 0.1 | 0.3 |
| 1011.2 | A | 1.1 | 1.1 | 0.9 | 2.1 | 0.0 | 0.1 |
| 1015.5 | A | 0.1 | 0.0 | 0.2 | 0.2 | 0.3 | 0.3 |
| 1033.9 | A | 13.7 | 7.4 | 15.6 | 7.4 | 0.2 | 0.2 |
| 1037.7 | A | 5.0 | 0.0 | 0.0 | 2.7 | 3.3 | 3.5 |
| 1049.9 | A | 1.4 | 0.5 | 2.3 | 0.2 | 6.2 | 0.2 |
| 1064.4 | A | 0.3 | 0.8 | 32.9 | 4.5 | 0.4 | 1.4 |
| 1081.9 | A | 0.6 | 0.0 | 3.5 | 10.8 | 1.9 | 2.1 |
| 1100.3 | A | 1.1 | 0.6 | 5.0 | 0.5 | 7.3 | 0.1 |
| 1113.0 | A | 7.3 | 0.9 | 1.9 | 0.3 | 0.4 | 0.3 |
| 1121.1 | A | 0.1 | 0.0 | 0.0 | 0.0 | 0.0 | 6.2 |
| 1149.3 | A | 7.9 | 12.2 | 17.3 | 1.6 | 0.0 | 0.1 |
| 1156.7 | A | 13.9 | 0.1 | 0.5 | 0.0 | 0.6 | 0.0 |
| 1166.4 | A | 1.5 | 7.1 | 10.8 | 1.0 | 0.5 | 0.2 |
| 1196.6 | A | 0.5 | 1.0 | 7.3 | 1.3 | 2.8 | 1.4 |
| 1247.7 | A | 0.9 | 3.6 | 14.6 | 1.9 | 2.3 | 0.1 |
| 1260.7 | A | 2.1 | 7.9 | 2.4 | 0.0 | 0.0 | 3.2 |
| 1281.8 | A | 4.7 | 52.5 | 2.9 | 2.0 | 0.3 | 3.1 |
| 1310.4 | A | 2.0 | 1.7 | 1.1 | 0.1 | 2.7 | 0.5 |
| 1342.6 | A | 8.0 | 39.9 | 10.9 | 1.7 | 1.1 | 4.4 |

The polar modes' values are for transverse waves, and a geometry that makes a longitudinal or an oblique wave would shift them.

The Raman tensors are static ones, which hold for a laser well below the crystal's electronic transitions. On its k-mesh, r²SCAN+rVV10 gives a gap of 2.64 eV and a smallest direct gap of 2.66 eV. The r²SCAN run for the field gives a gap of 2.64 eV on its own mesh. HSE06 gives 3.62 eV, on the mesh of its run in a field. The laser's 2.33 eV is 0.31 eV below the smallest calculated gap, where the approach to resonance can already strengthen some lines more than others.

These gaps are only a guide to where absorption starts, since semilocal functionals tend to make gaps too small, a k-mesh can miss the band edges, and excitons are left out. The modes' frequencies and symmetries don't depend on the laser, but the strengths are those of scattering far from resonance, and a spectrum measured with this laser may have different ones.

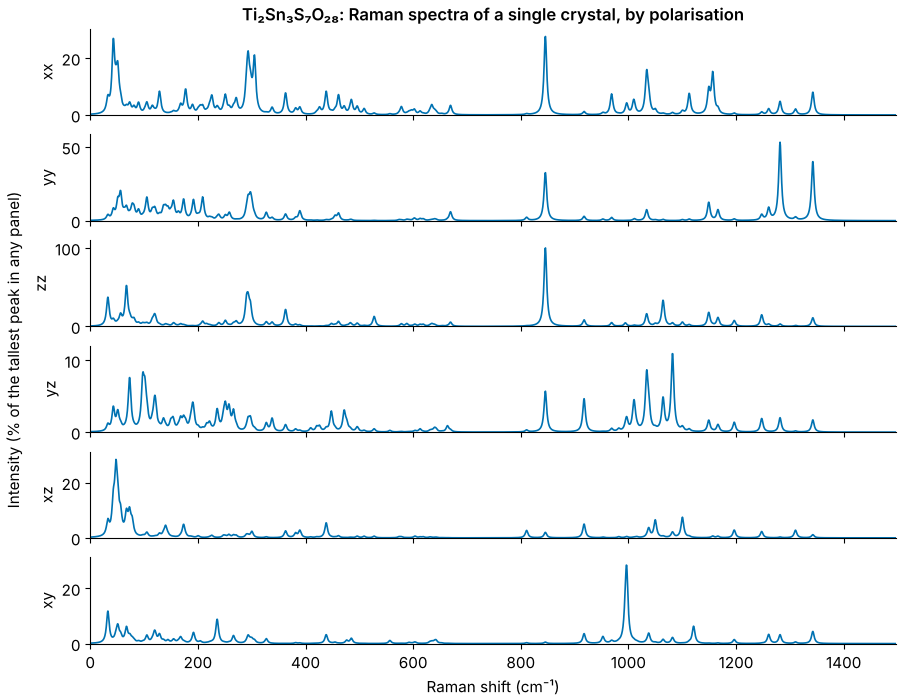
The Raman spectra of a single crystal of ordering F1-2 (P1) at 532 nm and 300 K, with resonance left out. Each panel's two letters are the Cartesian axes along which the incoming and the scattered light are polarised, and each has its own scale. Lines are drawn 6 cm⁻¹ wide.
